# Growing a film: the amorphous limit and substrates: Sr3Y13Al4, polymorph F1

Sr3Y13Al4 is treated as an alloy, with no charges.

Five copies of S1, of 100 atoms each, were melted in the learned potential at 2000 K, which is superheated and no melting point, and held there for 8 ps. Each liquid was relaxed as it stood, and also cooled from 1500 to 400 K at 34.4 K/ps and then relaxed.

To melt it, the crystal was expanded and heated in steps. The slowest element's mean square displacement in each step, as the median of the five, and then in each held liquid over its second half:
```
1200 K  0.86 Å²
1600 K  2.98 Å²
2000 K  5.88 Å²
in the liquids: 9.7 10.6 10.1 12.3 14.1 Å²
```

Energies in meV/atom at 0 K. Strongest Bragg peak (S1 has 1.00; above 0.5 not counted as a glass).
```
melt  quench   E - E(S1)  V/V(S1)  Bragg peak
   1  at once     +102.9     1.03        0.26
   2  at once     +107.8     1.02        0.22
   3  at once     +111.3     1.03        0.19
   4  at once     +127.5     1.02        0.19
   5  at once     +119.5     1.03        0.19
   1  cooled       +99.1     1.03        0.17
   2  cooled      +101.1     1.02        0.16
   3  cooled       +95.7     1.02        0.19
   4  cooled      +111.8     1.03        0.17
   5  cooled      +102.2     1.02        0.19
at once: 5 glasses, lowest +102.9, mean +113.8, standard deviation 9.8
cooled: 5 glasses, lowest +95.7, mean +102.0, standard deviation 6.0
```

The samples are small and were cooled in picoseconds, so a real amorphous film would lie lower, and the limit is an upper bound. The standard deviation is between melts, and leaves out the error of the potential. Only lattices were compared, with nothing calculated of the interface or of reactions at it. Matches in large cells often arise by chance.

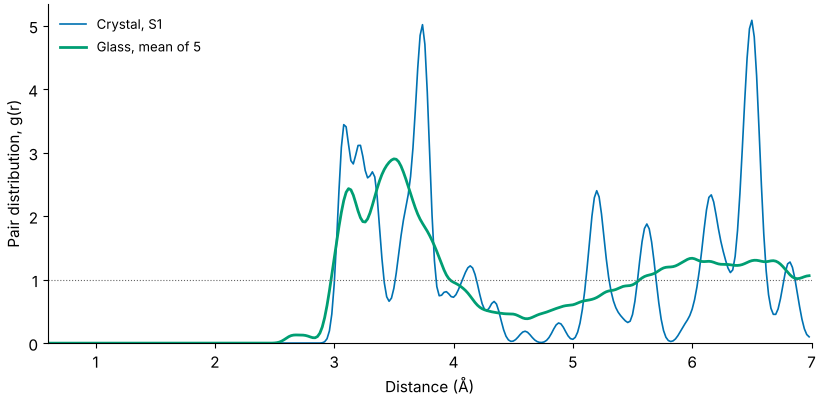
The pair distribution of all atoms in S1 and in the cooled glasses, broadened by 0.05 Å.

Each close polymorph's matches follow. Planes are indexed in the conventional cell on the first line, and a positive strain stretches the film.

```
F2: Cm, a b c 12.681 3.761 26.693, angles 90.0 94.4 90.0, from DFT, at this ordering's positions with shared sites taken as one
substrate  face        film plane  cells, film:substrate  area (Å²)  film's strains (%)
CaF2       (0 0 1)     (1 0 0)                       1:7      102.5  +1.77 +0.37
Si         (0 0 1)     (1 0 0)                       1:7      103.4  +2.18 +0.77
GaP        (0 0 1)     (1 0 0)                       1:7      103.5  +2.27 +0.86
substrates that match: 3 of 29
```

```
F3: Cm, a b c 12.650 3.772 26.696, angles 90.0 95.1 90.0, from DFT, at this ordering's positions with shared sites taken as one
substrate  face        film plane  cells, film:substrate  area (Å²)  film's strains (%)
CaF2       (0 0 1)     (1 0 0)                       1:7      102.5  +1.45 +0.36
Si         (0 0 1)     (1 0 0)                       1:7      103.4  +1.86 +0.76
GaP        (0 0 1)     (1 0 0)                       1:7      103.5  +1.95 +0.85
substrates that match: 3 of 29
```

```
S6: P1, a b c 3.773 12.531 27.845, angles 100.8 93.7 90.0, from DFT
substrate  face        film plane  cells, film:substrate  area (Å²)  film's strains (%)
Pt         (1 1 1)     (0 0 1)                      2:14       93.6  +1.59 -2.60
substrates that match: 1 of 29
```

```
S10: Cm, a b c 12.672 3.741 81.080, angles 90.0 94.4 90.0, from DFT
substrates that match: 0 of 29
```

```
S14: Cm, a b c 12.653 3.777 27.513, angles 90.0 101.4 90.0, from DFT
substrate  face        film plane  cells, film:substrate  area (Å²)  film's strains (%)
CaF2       (1 1 0)     (1 0 0)                       1:5      103.6  +1.34 -1.63
Si         (1 1 0)     (1 0 0)                       1:5      104.4  +1.75 -1.24
GaP        (1 1 0)     (1 0 0)                       1:5      104.6  +1.83 -1.15
substrates that match: 3 of 29
```

```
S11: P1, a b c 3.750 6.612 54.024, angles 89.6 88.5 73.6, from DFT
substrates that match: 0 of 29
```

```
S5: P1, a b c 3.713 6.573 80.283, angles 89.1 88.7 73.6, from the potential
substrates that match: 0 of 29
```

Those substrates' conventional cells, in Å, as relaxed in r²SCAN+rVV10:
```
Si       Fd-3m     5.434 5.434 5.434
CaF2     Fm-3m     5.413 5.413 5.413
GaP      F-43m     5.439 5.439 5.439
SrTiO3   Pm-3m     3.897 3.897 3.897
NaCl     Fm-3m     5.551 5.551 5.551
Pt       Fm-3m     3.929 3.929 3.929
```
